# The statistical mechanics of MgHg2B12O21

The nominal charges in MgHg2B12O21 are Mg +2, Hg +2, B +3 and O -2. This works out the orderings within each of its polymorphs, which polymorph is lowest at each temperature, and whether it would split into other compounds. These energies come from a learned interatomic potential, not from DFT, and are for static structures at zero pressure. Heights are in meV per atom above the lowest state that the search found. A structure is given by its space group, its conventional cell in Å and degrees, and one atom of each site, with its Wyckoff position and fractional coordinates. Wave vectors and meshes refer to the primitive cell that was calculated, which isn't always the one printed. An atom's neighbours are those within 1.2 times the distance of its nearest, with each distance scaled by the two atoms' covalent radii, and any within the sum of those radii.

## Exchanges

The energy in eV to exchange two atoms and relax, from the cheapest to the dearest exchange tried:
In S1, in a cell of 36 atoms: B with Mg, 1.18 to 3.38; B with Hg, 1.44 to 9.02; Mg with Hg, 0.43 to 0.51.
In S2, in a cell of 36 atoms: B with Mg, 2.65 to 3.01; B with Hg, 1.59 to 2.78; Mg with Hg, 0.00.
In S3, in a cell of 36 atoms: B with Mg, 1.30 to 3.85; B with Hg, 1.74 to 3.75; Mg with Hg, 0.00.

## Framework F1

Framework F1 was taken from state S1. In its cell of 36 atoms, Mg and Hg share sites, which gives 3 arrangements. With the shared sites taken as alike it has space group P1, and 1 symmetry operations map the cell on itself. Symmetry leaves 3 distinct ones, and all were relaxed.

At 300 K, kT = 0.02585 eV. For F1, the 3 largest terms g exp(−ΔE/kT), with ΔE in eV for the cell of 36 atoms above its lowest ordering, and g the number of arrangements that an ordering stands for:
1 × exp(−0.0000/0.02585) = 1
1 × exp(−0.4350/0.02585) = 4.926e-08
1 × exp(−0.5097/0.02585) = 2.739e-09
Z = 1, so F = −kT ln Z = 0.0000 eV for the cell, or 0.00 meV/atom. The mean ΔE is 0.0000 eV, so S = ln Z + ⟨ΔE⟩/kT = 0.000 + 0.000 = 0.000 k for the cell, against ln 3 = 1.099 k for a random arrangement.

At 900 K, kT = 0.07756 eV. For F1, the 3 largest terms g exp(−ΔE/kT), with ΔE in eV for the cell of 36 atoms above its lowest ordering, and g the number of arrangements that an ordering stands for:
1 × exp(−0.0000/0.07756) = 1
1 × exp(−0.4350/0.07756) = 0.003666
1 × exp(−0.5097/0.07756) = 0.001399
Z = 1.005, so F = −kT ln Z = -0.0004 eV for the cell, or -0.01 meV/atom. The mean ΔE is 0.0023 eV, so S = ln Z + ⟨ΔE⟩/kT = 0.005 + 0.030 = 0.035 k for the cell, against ln 3 = 1.099 k for a random arrangement.

For F1 against temperature: the mean energy and the free energy of the arrangements (meV/atom above the lowest state, without vibrations), their entropy and heat capacity (k per atom), the lowest ordering's share, and the Warren–Cowley parameters of nearest shared sites (Mg-Hg), which are negative where unlike neighbours are commoner than by chance. Where the atoms' sizes differ much, that shell can miss the longer bonds, and since the parameters are normalised by the overall composition they can then pass their usual bounds. An ordering's symmetry copies count as arrangements here. A random arrangement's entropy is 0.031 k per atom.
100 K: E 0.0, F 0.0, S 0.000, C 0.000, lowest 100%, α -1.25
200 K: E 0.0, F 0.0, S 0.000, C 0.000, lowest 100%, α -1.25
300 K: E 0.0, F 0.0, S 0.000, C 0.000, lowest 100%, α -1.25
450 K: E 0.0, F 0.0, S 0.000, C 0.000, lowest 100%, α -1.25
600 K: E 0.0, F 0.0, S 0.000, C 0.001, lowest 100%, α -1.25
750 K: E 0.0, F 0.0, S 0.000, C 0.002, lowest 100%, α -1.25
900 K: E +0.1, F 0.0, S 0.001, C 0.005, lowest 99%, α -1.25
1050 K: E +0.1, F 0.0, S 0.002, C 0.008, lowest 99%, α -1.24
1200 K: E +0.3, F -0.1, S 0.003, C 0.012, lowest 98%, α -1.23
1500 K: E +0.7, F -0.2, S 0.007, C 0.017, lowest 95%, α -1.21
1800 K: E +1.1, F -0.4, S 0.010, C 0.020, lowest 91%, α -1.17

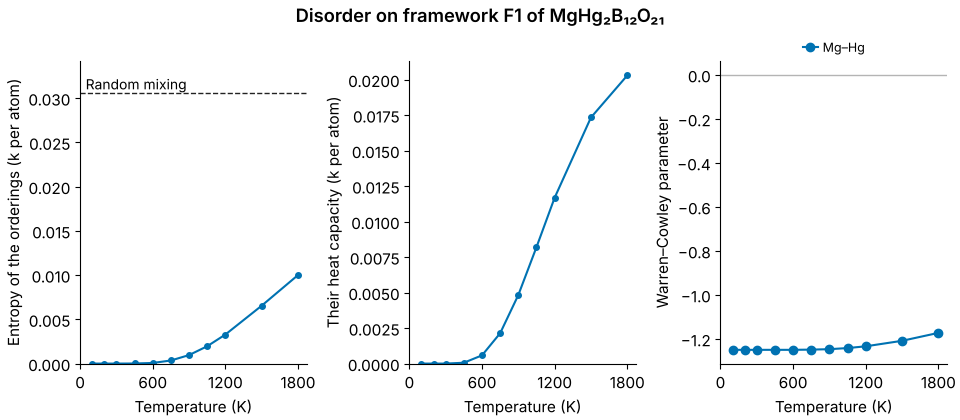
The orderings of framework F1 in equilibrium, without vibrations. Their entropy is 0.000 k per atom at 300 K and 0.001 at 900 K, against 0.031 for random mixing. A negative Warren–Cowley parameter means that unlike neighbours are commoner than by chance.

The lowest ordering of F1:
P1; a 5.728, b 8.179, c 9.254, α 115.1, β 94.7, γ 98.2
Mg 0.618 0.367 0.334
Hg 0.602 0.052 0.842
Hg 0.182 0.587 0.550
B 0.247 0.989 0.097
B 0.751 0.733 0.658
B 0.562 0.013 0.291
B 0.028 0.975 0.635
B 0.011 0.668 0.017
B 0.094 0.271 0.209
B 0.664 0.444 0.858
B 0.836 0.463 0.123
B 0.885 0.171 0.524
B 0.302 0.864 0.418
B 0.585 0.709 0.269
B 0.262 0.275 0.696
O 0.938 0.887 0.730
O 0.481 0.071 0.167
O 0.271 0.362 0.335
O 0.532 0.769 0.710
O 0.088 0.308 0.605
O 0.430 0.726 0.377
O 0.472 0.400 0.745
O 0.651 0.541 0.210
O 0.188 0.803 0.027
O 0.083 0.093 0.092
O 0.654 0.844 0.226
O 0.225 0.133 0.735
O 0.833 0.039 0.573
O 0.359 0.005 0.379
O 0.030 0.591 0.120
O 0.705 0.341 0.942
O 0.823 0.599 0.891
O 0.894 0.343 0.190
O 0.749 0.176 0.400
O 0.124 0.845 0.502
O 0.782 0.570 0.547
Mg has 6 O at 1.99–2.22 Å; Hg has 2 or 5 O at 2.07–2.53 Å (uncounted ones from 2.55); B has 3 or 4 O at 1.34–1.59 Å.
Volume 10.65 Å³/atom. Energy 0.0 meV/atom.

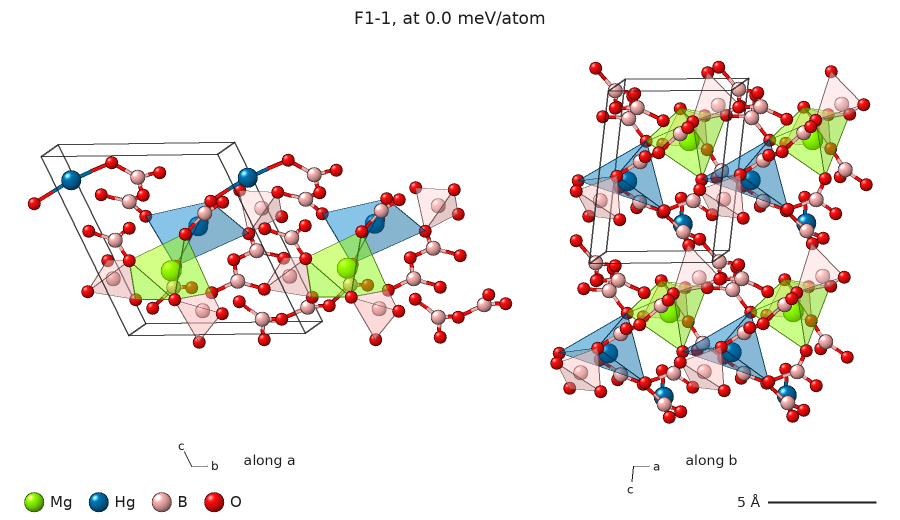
F1-1, at 0.0 meV/atom, seen along a (left) and along b (right), with its conventional cell outlined. Polyhedra are drawn round Mg, Hg and B where four to nine neighbours enclose it.

The special quasirandom structure of F1, relaxed:
P1; a 5.293, b 8.391, c 9.024, α 68.2, β 85.9, γ 82.2
Mg 0.518 0.743 0.169
Hg 0.152 0.001 0.401
Hg 0.595 0.983 0.651
B 0.340 0.094 0.918
B 0.693 0.925 0.314
B 0.571 0.322 0.692
B 0.987 0.666 0.348
B 0.013 0.323 0.992
B 0.160 0.875 0.867
B 0.642 0.404 0.126
B 0.886 0.631 0.928
B 0.860 0.377 0.452
B 0.282 0.585 0.576
B 0.635 0.592 0.718
B 0.245 0.425 0.291
O 0.869 0.833 0.244
O 0.532 0.151 0.813
O 0.184 0.954 0.709
O 0.450 0.924 0.274
O 0.073 0.313 0.381
O 0.440 0.680 0.616
O 0.448 0.346 0.233
O 0.746 0.693 0.778
O 0.165 0.185 0.979
O 0.324 0.914 0.969
O 0.702 0.421 0.758
O 0.213 0.597 0.267
O 0.785 0.551 0.387
O 0.333 0.412 0.618
O 0.074 0.486 0.936
O 0.682 0.574 0.063
O 0.799 0.280 0.091
O 0.989 0.767 0.950
O 0.739 0.267 0.575
O 0.078 0.680 0.488
O 0.754 0.002 0.414
Mg has 6 O at 2.05–2.43 Å; Hg has 2 or 5 O at 2.06–2.44 Å (uncounted ones from 2.54); B has 3 or 4 O at 1.34–1.55 Å.
Volume 10.24 Å³/atom. Energy +14.1 meV/atom.

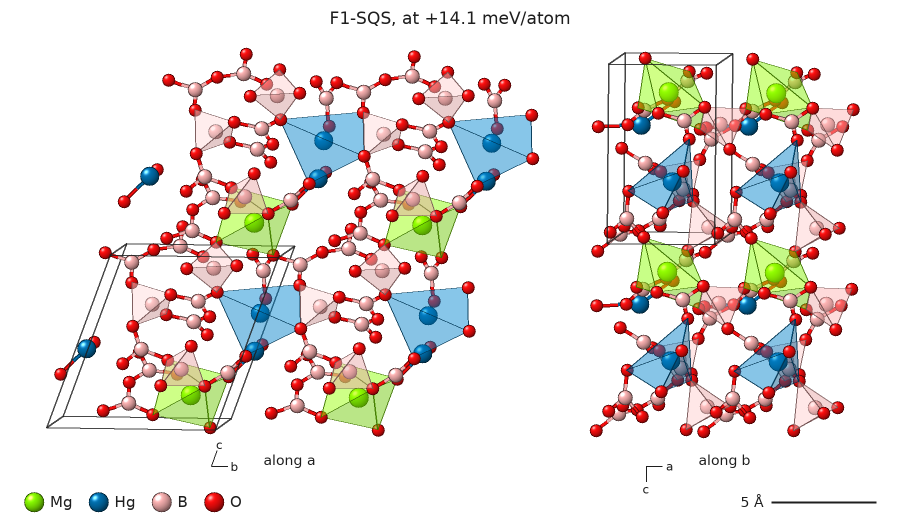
F1-SQS, at +14.1 meV/atom, seen along a (left) and along b (right), with its conventional cell outlined. Polyhedra are drawn round Mg, Hg and B where four to nine neighbours enclose it.

## Framework F2

Framework F2 was taken from state S2. In its cell of 36 atoms, Mg and Hg share sites, which gives 3 arrangements. With the shared sites taken as alike it has space group P312, and 18 symmetry operations map the cell on itself. Symmetry leaves 1 distinct ones, and all were relaxed.

At 300 K, kT = 0.02585 eV. For F2, the 1 largest terms g exp(−ΔE/kT), with ΔE in eV for the cell of 36 atoms above its lowest ordering, and g the number of arrangements that an ordering stands for:
3 × exp(−0.0000/0.02585) = 3
Z = 3, so F = −kT ln Z = -0.0284 eV for the cell, or -0.79 meV/atom. The mean ΔE is 0.0000 eV, so S = ln Z + ⟨ΔE⟩/kT = 1.099 + 0.000 = 1.099 k for the cell, against ln 3 = 1.099 k for a random arrangement.

At 900 K, kT = 0.07756 eV. For F2, the 1 largest terms g exp(−ΔE/kT), with ΔE in eV for the cell of 36 atoms above its lowest ordering, and g the number of arrangements that an ordering stands for:
3 × exp(−0.0000/0.07756) = 3
Z = 3, so F = −kT ln Z = -0.0852 eV for the cell, or -2.37 meV/atom. The mean ΔE is 0.0000 eV, so S = ln Z + ⟨ΔE⟩/kT = 1.099 + 0.000 = 1.099 k for the cell, against ln 3 = 1.099 k for a random arrangement.

For F2 against temperature: the mean energy and the free energy of the arrangements (meV/atom above the lowest state, without vibrations), their entropy and heat capacity (k per atom), the lowest ordering's share, and the Warren–Cowley parameters of nearest shared sites (Mg-Hg), which are negative where unlike neighbours are commoner than by chance. Where the atoms' sizes differ much, that shell can miss the longer bonds, and since the parameters are normalised by the overall composition they can then pass their usual bounds. An ordering's symmetry copies count as arrangements here. A random arrangement's entropy is 0.031 k per atom.
100 K: E +1.4, F +1.1, S 0.031, C 0.000, lowest 100%, α -0.50
200 K: E +1.4, F +0.9, S 0.031, C 0.000, lowest 100%, α -0.50
300 K: E +1.4, F +0.6, S 0.031, C 0.000, lowest 100%, α -0.50
450 K: E +1.4, F +0.2, S 0.031, C 0.000, lowest 100%, α -0.50
600 K: E +1.4, F -0.2, S 0.031, C 0.000, lowest 100%, α -0.50
750 K: E +1.4, F -0.6, S 0.031, C 0.000, lowest 100%, α -0.50
900 K: E +1.4, F -1.0, S 0.031, C 0.000, lowest 100%, α -0.50
1050 K: E +1.4, F -1.4, S 0.031, C 0.000, lowest 100%, α -0.50
1200 K: E +1.4, F -1.8, S 0.031, C 0.000, lowest 100%, α -0.50
1500 K: E +1.4, F -2.6, S 0.031, C 0.000, lowest 100%, α -0.50
1800 K: E +1.4, F -3.4, S 0.031, C 0.000, lowest 100%, α -0.50

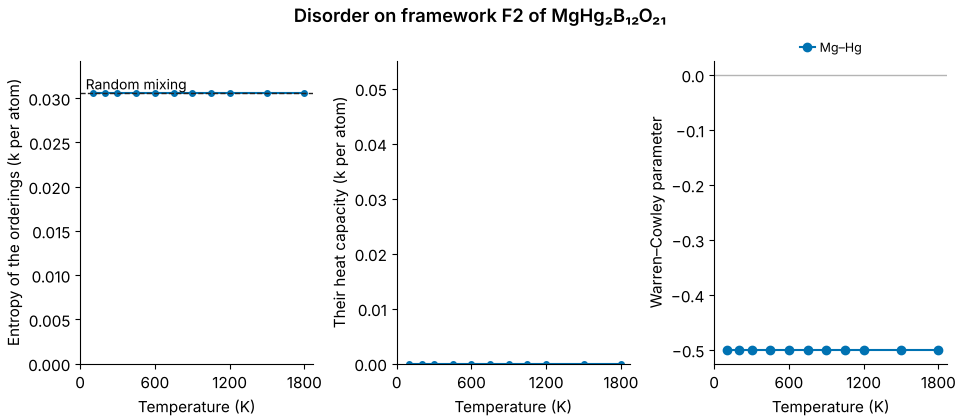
The orderings of framework F2 in equilibrium, without vibrations. Their entropy is 0.031 k per atom at 300 K and 0.031 at 900 K, against 0.031 for random mixing. A negative Warren–Cowley parameter means that unlike neighbours are commoner than by chance.

The lowest ordering of F2:
R32; a 7.591, b 7.591, c 20.093, α 90.0, β 90.0, γ 120.0
Mg 3a 0.000 0.000 0.000
Hg 6c 0.333 0.667 0.005
B 18f 0.983 0.319 0.232
B 18f 0.330 0.331 0.079
O 18f 0.410 0.207 0.274
O 18f 0.131 0.258 0.259
O 18f 0.205 0.409 0.088
O 9e 0.925 0.258 0.167
Mg has 6 O at 2.07 Å; Hg has 6 O at 2.33–2.38 Å; B has 3 or 4 O at 1.36–1.51 Å.
Volume 9.29 Å³/atom. Energy +1.4 meV/atom.

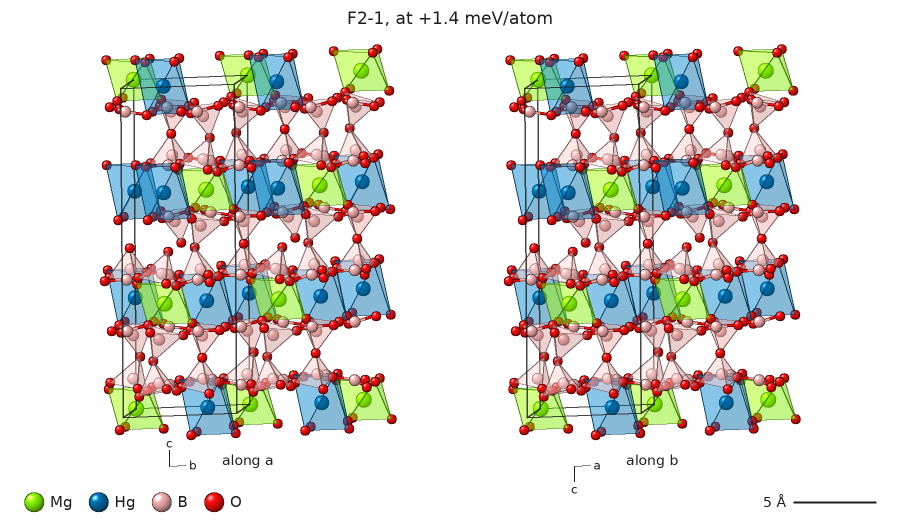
F2-1, at +1.4 meV/atom, seen along a (left) and along b (right), with its conventional cell outlined. Polyhedra are drawn round Mg, Hg and B where four to nine neighbours enclose it.

The special quasirandom structure of F2, relaxed:
R32; a 7.591, b 7.591, c 20.095, α 90.0, β 90.0, γ 120.0
Mg 3a 0.333 0.667 0.667
Hg 6c 0.000 0.000 0.338
B 18f 0.003 0.350 0.566
B 18f 0.336 0.333 0.412
O 18f 0.409 0.206 0.592
O 18f 0.130 0.258 0.579
O 9e 0.000 0.408 0.500
O 18f 0.463 0.923 0.607
Mg has 6 O at 2.07 Å; Hg has 6 O at 2.33–2.38 Å; B has 3 or 4 O at 1.36–1.51 Å.
Volume 9.29 Å³/atom. Energy +1.4 meV/atom.

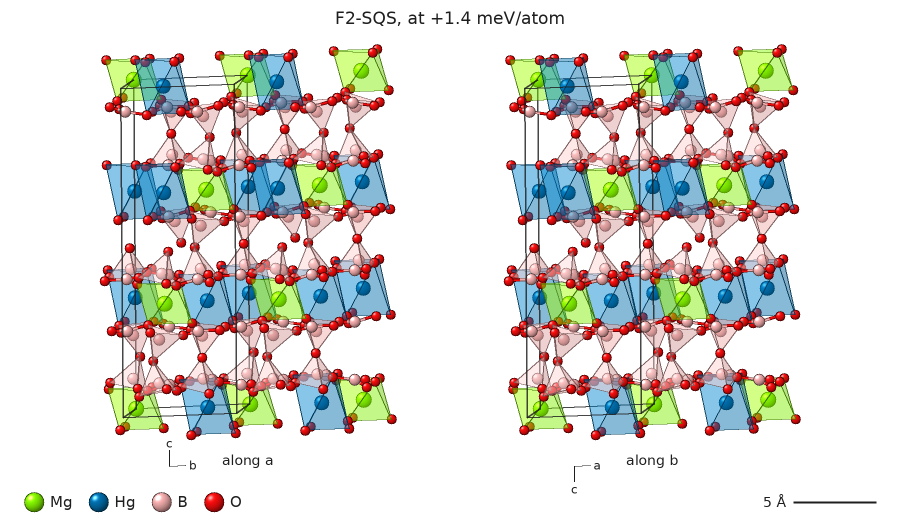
F2-SQS, at +1.4 meV/atom, seen along a (left) and along b (right), with its conventional cell outlined. Polyhedra are drawn round Mg, Hg and B where four to nine neighbours enclose it.

## Framework F3

Framework F3 was taken from state S3. In its cell of 36 atoms, Mg and Hg share sites, which gives 3 arrangements. With the shared sites taken as alike it has space group R-3, and 6 symmetry operations map the cell on itself. Symmetry leaves 1 distinct ones, and all were relaxed.

At 300 K, kT = 0.02585 eV. For F3, the 1 largest terms g exp(−ΔE/kT), with ΔE in eV for the cell of 36 atoms above its lowest ordering, and g the number of arrangements that an ordering stands for:
3 × exp(−0.0000/0.02585) = 3
Z = 3, so F = −kT ln Z = -0.0284 eV for the cell, or -0.79 meV/atom. The mean ΔE is 0.0000 eV, so S = ln Z + ⟨ΔE⟩/kT = 1.099 + 0.000 = 1.099 k for the cell, against ln 3 = 1.099 k for a random arrangement.

At 900 K, kT = 0.07756 eV. For F3, the 1 largest terms g exp(−ΔE/kT), with ΔE in eV for the cell of 36 atoms above its lowest ordering, and g the number of arrangements that an ordering stands for:
3 × exp(−0.0000/0.07756) = 3
Z = 3, so F = −kT ln Z = -0.0852 eV for the cell, or -2.37 meV/atom. The mean ΔE is 0.0000 eV, so S = ln Z + ⟨ΔE⟩/kT = 1.099 + 0.000 = 1.099 k for the cell, against ln 3 = 1.099 k for a random arrangement.

For F3 against temperature: the mean energy and the free energy of the arrangements (meV/atom above the lowest state, without vibrations), their entropy and heat capacity (k per atom), the lowest ordering's share, and the Warren–Cowley parameters of nearest shared sites (Mg-Hg), which are negative where unlike neighbours are commoner than by chance. Where the atoms' sizes differ much, that shell can miss the longer bonds, and since the parameters are normalised by the overall composition they can then pass their usual bounds. An ordering's symmetry copies count as arrangements here. A random arrangement's entropy is 0.031 k per atom.
100 K: E +3.4, F +3.2, S 0.031, C 0.000, lowest 100%, α -0.50
200 K: E +3.4, F +2.9, S 0.031, C 0.000, lowest 100%, α -0.50
300 K: E +3.4, F +2.6, S 0.031, C 0.000, lowest 100%, α -0.50
450 K: E +3.4, F +2.2, S 0.031, C 0.000, lowest 100%, α -0.50
600 K: E +3.4, F +1.8, S 0.031, C 0.000, lowest 100%, α -0.50
750 K: E +3.4, F +1.4, S 0.031, C 0.000, lowest 100%, α -0.50
900 K: E +3.4, F +1.0, S 0.031, C 0.000, lowest 100%, α -0.50
1050 K: E +3.4, F +0.7, S 0.031, C 0.000, lowest 100%, α -0.50
1200 K: E +3.4, F +0.3, S 0.031, C 0.000, lowest 100%, α -0.50
1500 K: E +3.4, F -0.5, S 0.031, C 0.000, lowest 100%, α -0.50
1800 K: E +3.4, F -1.3, S 0.031, C 0.000, lowest 100%, α -0.50

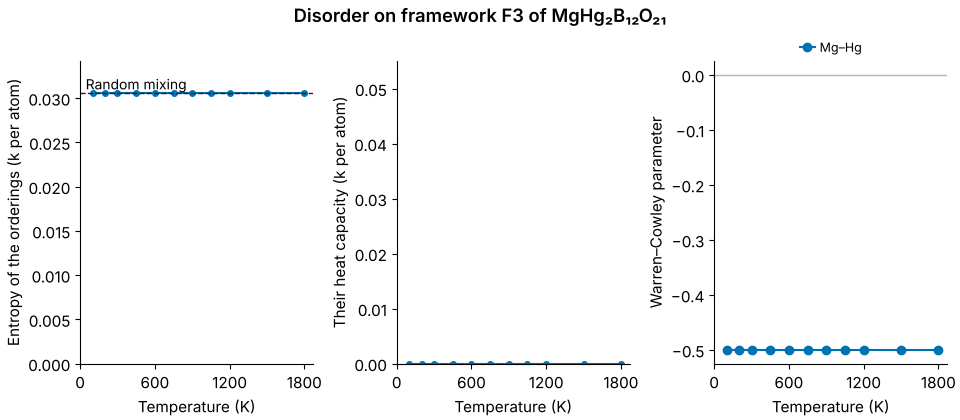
The orderings of framework F3 in equilibrium, without vibrations. Their entropy is 0.031 k per atom at 300 K and 0.031 at 900 K, against 0.031 for random mixing. A negative Warren–Cowley parameter means that unlike neighbours are commoner than by chance.

The lowest ordering of F3:
P1; a 7.179, b 7.588, c 7.619, α 60.2, β 79.6, γ 69.4
Mg 0.000 0.334 0.332
Hg 0.992 0.034 0.982
Hg 0.007 0.656 0.668
B 0.742 0.419 0.660
B 0.259 0.252 0.004
B 0.301 0.226 0.658
B 0.697 0.446 0.005
B 0.795 0.735 0.998
B 0.223 0.592 0.333
B 0.309 0.573 0.009
B 0.700 0.767 0.324
B 0.762 0.081 0.332
B 0.218 0.930 0.667
B 0.299 0.904 0.327
B 0.692 0.099 0.653
O 0.719 0.222 0.740
O 0.755 0.491 0.790
O 0.749 0.211 0.127
O 0.237 0.462 0.539
O 0.250 0.176 0.875
O 0.284 0.446 0.924
O 0.504 0.555 0.033
O 0.835 0.518 0.068
O 0.802 0.808 0.126
O 0.787 0.529 0.459
O 0.204 0.803 0.870
O 0.202 0.516 0.210
O 0.195 0.803 0.265
O 0.499 0.835 0.292
O 0.765 0.876 0.409
O 0.805 0.146 0.456
O 0.792 0.865 0.793
O 0.207 0.143 0.205
O 0.244 0.846 0.541
O 0.166 0.149 0.598
O 0.495 0.126 0.621
Mg has 6 O at 2.08–2.18 Å; Hg has 6 O at 2.23–2.53 Å; B has 3 or 4 O at 1.35–1.52 Å.
Volume 9.37 Å³/atom. Energy +3.4 meV/atom.

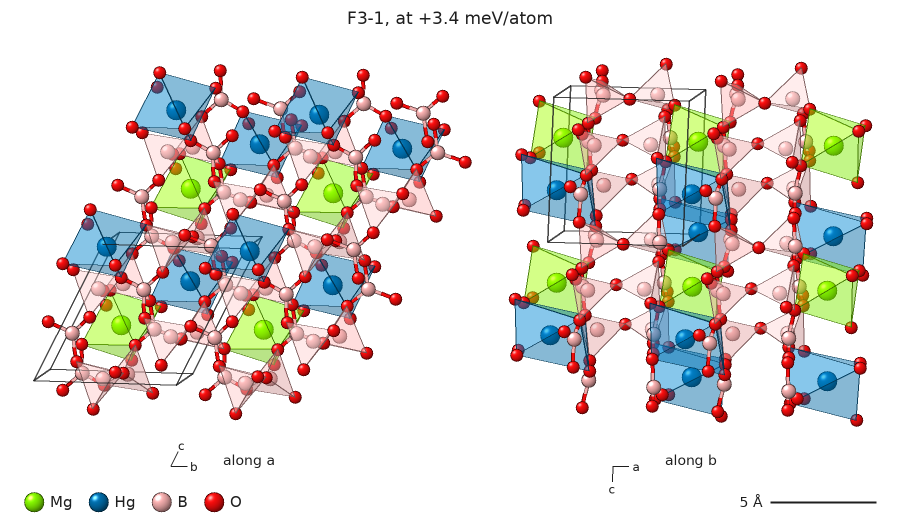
F3-1, at +3.4 meV/atom, seen along a (left) and along b (right), with its conventional cell outlined. Polyhedra are drawn round Mg, Hg and B where four to nine neighbours enclose it.

The special quasirandom structure of F3, relaxed:
P1; a 7.178, b 7.587, c 7.620, α 60.2, β 79.6, γ 69.4
Mg 0.000 0.003 0.995
Hg 0.008 0.303 0.345
Hg 0.993 0.682 0.660
B 0.782 0.407 0.660
B 0.238 0.256 0.996
B 0.308 0.238 0.674
B 0.701 0.433 0.999
B 0.777 0.745 0.994
B 0.204 0.602 0.330
B 0.300 0.570 0.003
B 0.690 0.764 0.318
B 0.741 0.085 0.323
B 0.258 0.919 0.667
B 0.303 0.891 0.322
B 0.699 0.111 0.669
O 0.833 0.188 0.729
O 0.757 0.491 0.786
O 0.792 0.195 0.122
O 0.207 0.472 0.534
O 0.195 0.191 0.871
O 0.236 0.461 0.918
O 0.501 0.505 0.033
O 0.806 0.534 0.062
O 0.798 0.821 0.117
O 0.796 0.534 0.457
O 0.211 0.808 0.868
O 0.199 0.528 0.202
O 0.165 0.819 0.259
O 0.495 0.781 0.294
O 0.716 0.890 0.403
O 0.750 0.161 0.452
O 0.763 0.875 0.788
O 0.251 0.126 0.200
O 0.244 0.846 0.537
O 0.281 0.115 0.587
O 0.505 0.211 0.705
Mg has 6 O at 2.08–2.18 Å; Hg has 6 O at 2.23–2.53 Å; B has 3 or 4 O at 1.35–1.52 Å.
Volume 9.37 Å³/atom. Energy +3.4 meV/atom.

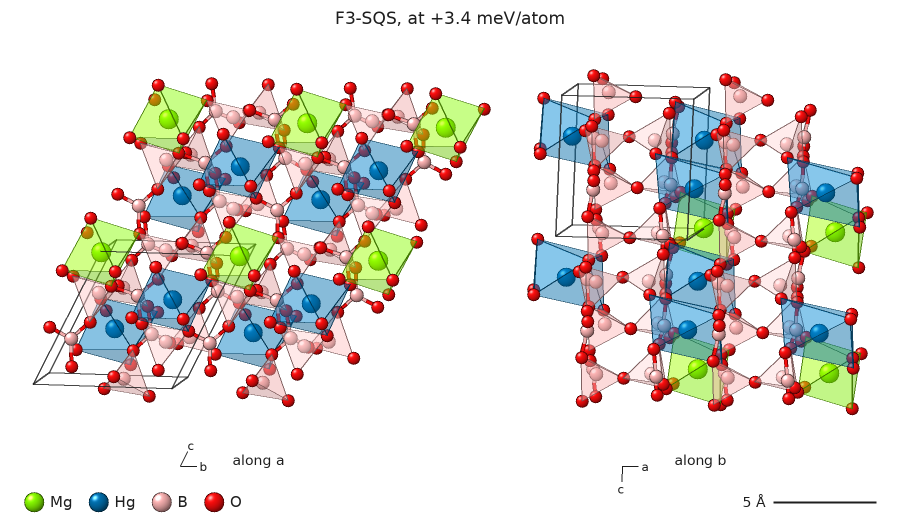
F3-SQS, at +3.4 meV/atom, seen along a (left) and along b (right), with its conventional cell outlined. Polyhedra are drawn round Mg, Hg and B where four to nine neighbours enclose it.

## Competing phases

110 phases of these elements were relaxed in the same potential. They are known or predicted structures, some with an element swapped. The lowest mixture of them with the composition MgHg2B12O21, by shares of the atoms, with formation energies in eV per atom:
0.6667 of HgB4O7 (Pbca), -2.3127
0.3333 of MgB4O7 (Pbca), -2.8028
The mixture's formation energy is -2.4761 and that of the lowest state of MgHg2B12O21 is -2.4205 eV per atom, so the crystal lies 55.5 meV/atom above the mixture at 0 K, without zero-point energy. At 0 K in this potential, MgHg2B12O21 is unstable against decomposition into HgB4O7 and MgB4O7. A competing phase that the list lacks would raise that height.

Other phases, with the space group that each started in, its formation energy in eV per atom and its height in meV per atom above that mixture's plane, which isn't unique, as the mixture has fewer phases than elements:
B2O3 (Cmc21) -2.651, 0
O2 (C2/m) -0.001, 0
O2 (P41212) 0.000, +1
MgB4O7 (Cmcm) -2.797, +6
HgB6O10 (P21/c) -2.402, +10
B2O3 (P3121) -2.640, +11
HgB4O7 (Pmn21) -2.285, +28
HgB4O7 (Cmcm) -2.268, +45
MgB2O4 (C2/c) -2.850, +61
Mg4B6O13 (I-43m) -2.896, +72
MgB4O7 (Pmn21) -2.721, +82
Hg4B6O13 (I-43m) -1.861, +83
Hg3B2O6 (R-3c) -1.460, +83
Mg2B2O5 (P21/c) -2.956, +99
Mg2B2O5 (P-1) -2.956, +99
Hg2B2O5 (P-1) -1.644, +104
MgB2O4 (Pbcn) -2.794, +117
Hg3B2O6 (P-1) -1.418, +125
Mg3B2O6 (Pnnm) -2.994, +153
HgO (Pnma) -0.429, +190
HgO (P21/m) -0.429, +190
HgO (P3221) -0.427, +193
HgO (P3121) -0.427, +193
MgHgO2 (R-3m) -1.731, +358
MgO2 (Pa-3) -1.981, +393
MgO (Fm-3m) -3.095, +466
MgO (P63/mmc) -3.048, +512
MgO (P63/mmc) -3.026, +534
MgO (R-3m) -3.025, +535
Hg (P-1) 0.000, +1238
Hg (I4/mmm) 0.004, +1242
Hg (P6/mmm) 0.006, +1244
Hg (R-3m) 0.011, +1249
MgHg15 (P-6m2) -0.027, +1578
MgHg12 (Im-3) -0.056, +1635
MgHg8 (I4/mmm) -0.047, +1844
MgHg7 (C2/m) -0.081, +1892
MgHg6 (Cmcm) -0.088, +1990
MgHg6 (Pnma) -0.079, +2000
MgHg5 (C2/m) -0.100, +2118
MgHg5 (P-62m) -0.094, +2124
MgHg5 (Amm2) -0.089, +2129
MgHg5 (R32) -0.088, +2131
Mg3Hg13 (Amm2) -0.097, +2244
MgHg4 (C2/m) -0.120, +2295
Mg2Hg7 (P-3m1) -0.125, +2420
MgHg3 (Pmmn) -0.158, +2551
MgHg3 (Pnma) -0.143, +2566
MgHg3 (Imm2) -0.137, +2572
MgHg3 (P63/mmc) -0.134, +2574
Mg3Hg7 (P63mc) -0.150, +2852
MgHg2 (C2/c) -0.225, +2974
MgHg2 (I4/mmm) -0.224, +2975
MgHg2 (C2/m) -0.204, +2995
Mg3Hg5 (P4/mmm) -0.230, +3214
Mg2Hg3 (P-3m1) -0.193, +3398
Mg3Hg4 (R-3m) -0.225, +3534
Mg4Hg5 (P63/mcm) -0.242, +3610
Mg5Hg6 (Immm) -0.264, +3648
MgHg (Pm-3m) -0.314, +3865
Mg6Hg5 (Immm) -0.277, +4169
Mg5Hg4 (P63/mcm) -0.279, +4226
Mg4Hg3 (R-3m) -0.261, +4338
Mg3Hg2 (P4/mbm) -0.265, +4502
Mg5Hg3 (P63/mcm) -0.290, +4624
Mg5Hg3 (I4/mcm) -0.256, +4658
Mg2Hg (Pnma) -0.278, +4881
B6O (R-3m) -0.770, +4910
Mg2Hg (Cmcm) -0.212, +4947
Mg7Hg3 (C2/m) -0.227, +5128
B36O5 (P-1) -0.641, +5178
Mg5Hg2 (Ibam) -0.244, +5195
B84O11 (P1) -0.605, +5256
Mg8Hg3 (R-3c) -0.236, +5280
B8O (Cm) -0.577, +5314
B8O (P21/m) -0.577, +5314
B8O (Pm) -0.577, +5315
Mg3Hg (P63/mmc) -0.195, +5455
Mg3Hg (P63/mmc) -0.193, +5456
Mg3Hg (Pm-3m) -0.178, +5472
Mg3Hg (R32) -0.173, +5476
Mg7Hg2 (P-3m1) -0.143, +5670
Mg4Hg (I4/m) -0.111, +5832
Mg5Hg (P-62m) -0.104, +6036
Mg5Hg (R32) -0.099, +6041
Mg5Hg (Amm2) -0.092, +6048
Mg13Hg2 (P-1) -0.074, +6262
Mg7Hg (P-6m2) -0.077, +6307
Mg8Hg (I4/mmm) -0.060, +6406
MgB7 (Imma) -0.156, +6533
MgB4 (Pnma) -0.156, +6570
Mg2B25 (P-4n2) -0.090, +6574
MgB2 (P6/mmm) -0.166, +6626
B (R-3m) 0.000, +6628
B (Pnnm) 0.027, +6654
MgB4 (P4/mbm) -0.055, +6671
B (R-3m) 0.051, +6678
MgB (R-3m) -0.112, +6762
B (P42/nnm) 0.135, +6763
Mg2B (P-3m1) -0.059, +6896
Mg (P63/mmc) 0.000, +7120
Mg (P63/mmc) 0.007, +7127
Mg (Im-3m) 0.030, +7149
Mg (I4/mmm) 0.030, +7149

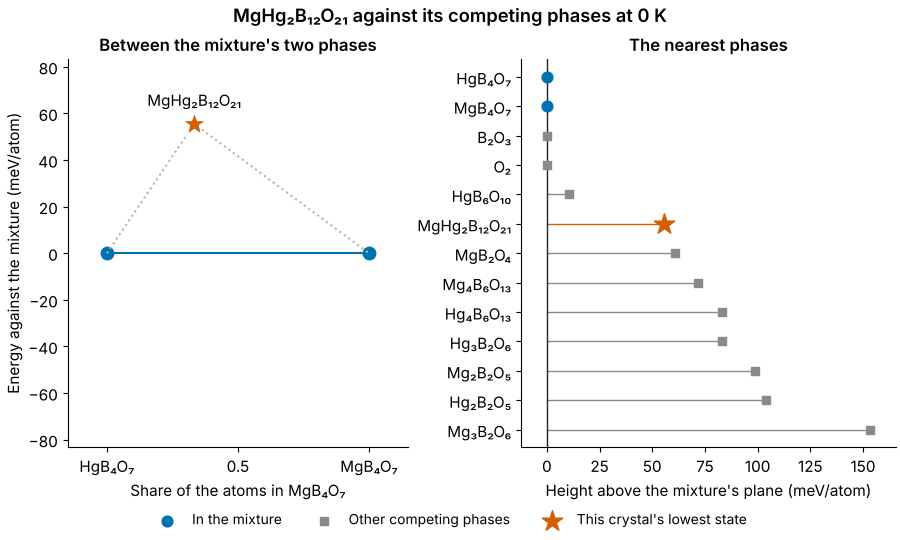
At 0 K the lowest state of MgHg2B12O21 lies 55.5 meV/atom above the lowest mixture of the competing phases that were tried, which by shares of the atoms is 67% HgB4O7 and 33% MgB4O7. On the right, the lowest form of each nearby phase is set against a plane through the mixture's energies. With fewer phases than elements that plane isn't unique, so the other phases' heights depend on its choice.

## The polymorphs against temperature

A polymorph is one ordered structure, or one framework with all its orderings, and states of nearly the same structure count as one. Its free energy is its static energy, with the free energy of its own orderings if it has any, plus harmonic vibrations, which for a framework are interpolated between those of up to three orderings. The symmetry copies of a framework's lowest ordering don't count as entropy in it, though some may remain where its symmetry wasn't found. Polymorphs don't mix: at each temperature the crystal takes the one of lowest free energy. The harmonic estimate flatters floppy frameworks, above all when hot, and knows nothing of melting. Orderings are worked out for only a few frameworks at most, so any other polymorph has no entropy of mixing, and its free energy is an upper bound.

The polymorphs in order of free energy at 300 K, with the space group (at a tolerance of its own, so it can differ from the other tables') and the volume in Å³/atom of the lowest state, and the energy in meV per atom above the products: static, and then the free energy at 100, 300, 600 and 900 K:
F1, P1, 10.65: +55.5; +53.3, +50.9, +46.2, +45.1 (orderings of one framework)
F2, R32, 9.29: +56.9; +54.3, +55.4, +56.5, +60.9 (orderings of one framework)
F3, P1, 9.37: +58.9; +55.4, +55.6, +55.1, +57.8 (orderings of one framework)
S8, P1, 10.74: +61.9; +59.2, +56.1, +50.3, +48.0
S7, P1, 10.81: +61.6; +59.2, +56.4, +51.0, +49.3
S9, P1, 10.97: +62.5; +60.0, +57.1, +51.6, +49.6
S10, P1, 10.59: +63.2; +60.8, +58.2, +53.1, +51.6
S13, P1, 10.51: +64.1; +61.7, +59.2, +54.2, +52.8
S14, P1, 10.70: +64.8; +62.8, +60.2, +55.5, +54.3
S6, P1, 8.79: +61.1; +59.0, +61.2, +64.4, +71.0
S4, P1, 8.81: +60.3; +58.6, +61.3, +65.4, +72.8
S18, P1, 10.53: +66.8; +64.5, +61.8, +56.5, +54.9
S11, P1, 9.48: +64.0; +61.7, +62.0, +61.7, +64.9
S23, P1, 10.59: +67.7; +65.2, +62.1, +56.4, +54.2
S24, P1, 11.38: +67.7; +65.9, +63.2, +58.3, +57.0
S35, P1, 10.36: +69.6; +66.5, +63.3, +57.3, +54.8
S15, P1, 9.28: +65.1; +62.4, +63.7, +65.1, +69.7
S50, P1, 10.87: +71.3; +68.6, +65.5, +59.6, +57.3

Would MgHg2B12O21 split into other compounds? At each temperature in K, its lowest polymorph, that polymorph's free energy in meV per atom above the products', so that it splits where this is positive, and the reaction:
0 (static): S1, +55.5; MgHg2B12O21 → 2 HgB4O7 + MgB4O7
100: F1, +53.3; MgHg2B12O21 → MgB4O7 + 2 HgB4O7
200: F1, +52.2; MgHg2B12O21 → MgB4O7 + 2 HgB4O7
300: F1, +50.9; MgHg2B12O21 → MgB4O7 + 2 HgB4O7
450: F1, +48.6; MgHg2B12O21 → MgB4O7 + 2 HgB4O7
600: F1, +46.2; MgHg2B12O21 → MgB4O7 + 2 HgB4O7
750: F1, +43.8; MgHg2B12O21 → MgB4O7 + 2 HgB4O7
900: F1, +45.1; MgHg2B12O21 → MgB4O7 + 4 B2O3 + O2 (gas) + 2 Hg (gas)

In this potential, at 100, 200, 300, 450, 600 and 750 K MgHg2B12O21 is unstable, and would split into HgB4O7 and MgB4O7; at 900 K it is unstable, and would split into B2O3, MgB4O7, Hg gas and O2 gas. The products are the lowest mixture of the competing phases at each temperature, as ordered harmonic solids or ideal gases at 1 bar. There are no liquids, so a temperature at which a gas appears is rough. They form no solid solutions, which flatters a hot crystal. Nothing here says how fast it would split.

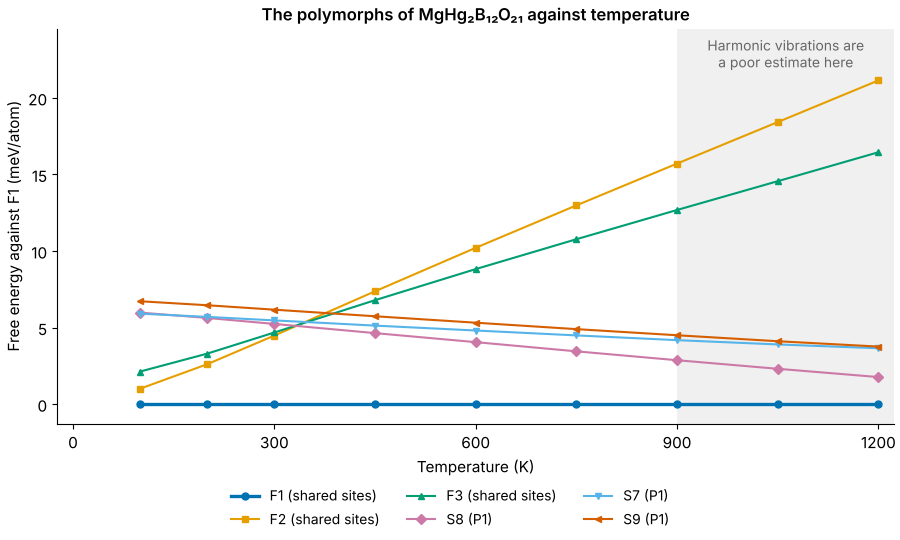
The free energies of the 6 polymorphs that come nearest to the lowest at some temperature up to 900 K, each with harmonic vibrations and any orderings of its own. The lowest is F1 from 100 to 900 K. The next is F2 at 300 K, 4.5 meV/atom higher, and S8 at 900 K, 2.9 meV/atom higher.

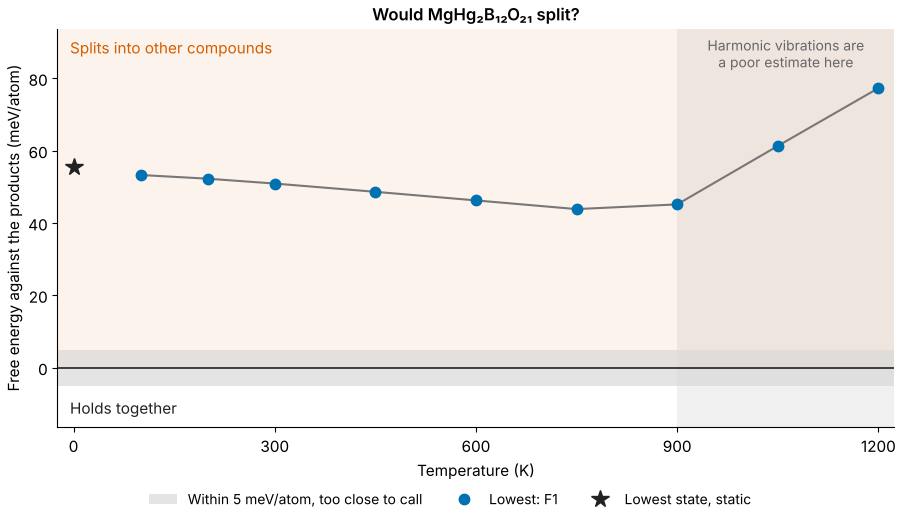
The free energy of the lowest polymorph against the lowest products at each temperature, in the learned potential with harmonic vibrations on both sides. It lies at +50.9 meV/atom at 300 K and +45.1 at 900 K. The products are HgB4O7 and MgB4O7 at 300 K, and B2O3, MgB4O7, Hg gas and O2 gas at 900 K. They form no solid solutions, and nothing is allowed to melt.
